# Band edges against the vacuum: Ca3Sc2P4O16, polymorph F1

The nominal charges in Ca3Sc2P4O16 are Ca +2, Sc +3, P +5 and O -2.

## Set-up

The slabs are cut from polymorph F1, in its state F1-1, as DFT relaxed it. The slabs are those of the surface energies, with the same indices.

A crystal's levels have no zero of their own, so a slab ties them to the vacuum. A thin slab's own levels are moved by its faces and by confinement, so the crystal's edges are carried into it instead, by the potential at the cores of the atoms in its middle. The ionisation energy runs from the valence top to the vacuum, and the electron affinity from the conduction bottom. Both depend on the face, through its dipole.

## The crystal

In r²SCAN+rVV10 on a 5×3×2 mesh, VASP printed the potential at each atom's core, and the levels at the k-points of the two edges:

```
 average (electrostatic) potential at core
       1-119.2780       2-119.0347       3-119.0970       4-119.2543       5-118.8711
       6-119.5790       7-119.1696       8-119.2694       9-119.1679      10-118.9991
      11-119.5487      12-119.4313      13-119.4213      14-119.2082      15-119.1369
      16-119.3304      17-119.3833      18-119.1287      19-119.0369      20-118.8499
      21-118.7847      22-119.2062      23-119.0574      24-119.2777      25-118.9699
      26-119.1754      27-119.1922      28-119.2674      29-119.2838      30-119.1660
      31-119.8492      32-118.9254      33-134.3778      34-134.4539      35-134.7945
      36-134.6690      37-134.6566      38-134.6903      39-134.5881      40-134.5112
      41 -97.7500      42 -97.5047      43 -97.7759      44 -97.5897      45 -97.8750
      46 -97.6924      47-103.0108      48-103.2550      49-102.9483      50-102.6433

 k-point     3 :       0.4000    0.0000    0.0000
  band No.  band energies     occupation 
    166       2.8060      2.00000
    167       2.9707      2.00000
    168       2.9999      2.00000
    169       8.0266      0.00000
    170       8.1568      0.00000
    171       8.3053      0.00000

 k-point     6 :       0.4000    0.3333    0.0000
  band No.  band energies     occupation 
    166       2.8302      2.00000
    167       2.9627      2.00000
    168       2.9780      2.00000
    169       8.0233      0.00000
    170       8.1568      0.00000
    171       8.3002      0.00000
```

The highest filled level is 3.000 eV and the lowest empty one 8.023, on the crystal's own zero. The band structure of this state, which has more k-points and is given with its DFT results, found its top 0.000 eV above the mesh's, so at 3.000 eV, and a gap of 5.023.

## The (0 1 −1) face

The slab has 100 atoms in 2 repeats of the crystal, and as cut is 14.1 Å thick. No thicker one was run in DFT.

This is VASP's electrostatic energy of an electron, averaged over planes, on the slab's own zero. Each pair is a height above the slab's middle in Å and the energy in eV.

```
−14.07 6.606; −13.57 6.606; −13.07 6.605; −12.57 6.605; −12.07 6.604; −11.57 6.603; −11.07 6.602; −10.57 6.600; −10.07 6.598; −9.57 6.595; −9.07 6.591; −8.57 6.577; −8.07 6.508; −7.57 6.113; −7.07 3.823; −6.57 1.274; −6.07 −4.472; −5.57 −7.457; −5.07 −10.810; −4.57 −5.964; −4.07 0.092; −3.57 −0.222; −3.07 1.761; −2.57 −2.100; −2.07 −8.506; −1.57 −10.516; −1.07 −3.796; −0.57 −3.129; −0.07 −3.532; 0.43 −1.406; 0.93 −3.854; 1.43 −7.943; 1.93 −10.800; 2.43 −12.266; 2.93 −3.215; 3.43 −3.139; 3.93 −1.488; 4.43 −1.177; 4.93 −6.664; 5.43 −12.440; 5.93 −9.429; 6.43 −5.264; 6.93 −4.742; 7.43 0.091; 7.93 2.659; 8.43 3.030; 8.93 3.090; 9.43 3.099; 9.93 3.099; 10.43 3.097; 10.93 3.095; 11.43 3.093; 11.93 3.092; 12.43 3.091; 12.93 3.090; 13.43 3.090; 13.93 3.089
```

The vacuum level, read 1.5 Å from the cell's edge, is 6.605 eV below the slab and 3.090 above it. It changes by 0.001 eV over the next 0.7 Å inward.

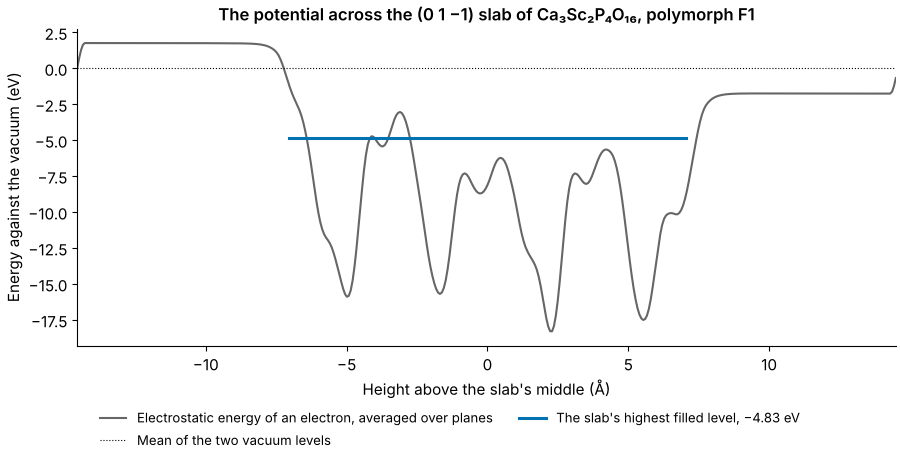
The potential across the (0 1 −1) slab in r²SCAN+rVV10, with the slab's own highest filled level. The step at the cell's edge is the dipole correction.

VASP printed the potential at each atom's core, and the levels at the k-points of the slab's highest filled one and its lowest empty one:

```
 average (electrostatic) potential at core
       1-121.4206       2-121.8602       3-122.3676       4-122.3895       5-121.5913
       6-122.1084       7-122.6765       8-122.7681       9-122.4565      10-123.1062
      11-122.4144      12-122.9988      13-123.0488      14-123.3621      15-123.1088
      16-123.0884      17-123.3599      18-122.9478      19-123.2772      20-123.1630
      21-122.8903      22-123.9181      23-123.0513      24-123.6368      25-123.3465
      26-123.6858      27-123.4863      28-123.6268      29-123.3087      30-123.9767
      31-123.6358      32-123.4878      33-124.2991      34-124.6329      35-125.1842
      36-124.4865      37-124.5992      38-124.8021      39-124.5263      40-125.2948
      41-124.9737      42-125.9573      43-125.0295      44-125.6646      45-125.0639
      46-125.8107      47-126.0349      48-125.2869      49-125.6521      50-124.9858
      51-125.6935      52-125.3684      53-125.1242      54-126.2830      55-125.1635
      56-125.9649      57-125.2583      58-125.3511      59-125.7235      60-125.0423
      61-124.5276      62-124.9434      63-125.4282      64-124.7020      65-137.3327
      66-137.8811      67-138.2269      68-138.1700      69-138.6329      70-139.0387
      71-138.5761      72-138.9841      73-140.1388      74-140.6906      75-140.9319
      76-140.1914      77-140.3874      78-140.8125      79-140.4780      80-141.1900
      81-101.9509      82-101.6415      83-101.4061      84-101.4797      85-102.4231
      86-102.5007      87-103.3078      88-102.8676      89-103.1952      90-103.9866
      91-105.6004      92-104.5677      93-106.2246      94-106.8325      95-107.1801
      96-107.3724      97-108.6610      98-109.5710      99-109.1614     100-109.0689

 k-point     1 :       0.0000    0.0000    0.0000
  band No.  band energies     occupation 
    334      -0.4997      2.00000
    335      -0.2974      2.00000
    336       0.0160      2.00000
    337       1.7512      0.00000
    338       1.9268      0.00000
    339       2.0180      0.00000

 k-point     2 :       0.3333    0.0000    0.0000
  band No.  band energies     occupation 
    334      -0.5440      2.00000
    335      -0.3242      2.00000
    336      -0.0763      2.00000
    337       1.7407      0.00000
    338       1.8713      0.00000
    339       2.0583      0.00000
```

The potential at each atom's core, in eV, is compared with that at the same site of the crystal. The atoms marked as inner give the shift between the two zeros, and the others show how far the face's influence reaches.

| Atom | Height (Å) | In the slab | In the crystal | Shift | Inner |
| --- | --- | --- | --- | --- | --- |
| O 1 | −6.94 | −121.421 | −119.278 | −2.143 |  |
| O 2 | −6.82 | −121.860 | −119.269 | −2.591 |  |
| Ca 81 | −6.13 | −101.951 | −97.776 | −4.175 |  |
| O 3 | −6.13 | −122.368 | −119.330 | −3.037 |  |
| Ca 82 | −6.09 | −101.641 | −97.692 | −3.949 |  |
| O 4 | −6.01 | −122.389 | −118.999 | −3.390 |  |
| O 5 | −5.77 | −121.591 | −119.037 | −2.554 |  |
| P 65 | −5.68 | −137.333 | −134.588 | −2.745 |  |
| O 6 | −5.65 | −122.108 | −119.097 | −3.011 |  |
| P 66 | −5.55 | −137.881 | −134.794 | −3.087 |  |
| O 8 | −5.30 | −122.768 | −119.175 | −3.593 |  |
| O 7 | −5.17 | −122.677 | −118.925 | −3.751 |  |
| Ca 83 | −5.05 | −101.406 | −97.505 | −3.901 |  |
| O 9 | −5.05 | −122.457 | −119.192 | −3.264 |  |
| P 67 | −5.01 | −138.227 | −134.690 | −3.537 |  |
| Ca 84 | −4.90 | −101.480 | −97.875 | −3.605 |  |
| P 68 | −4.89 | −138.170 | −134.454 | −3.716 |  |
| O 14 | −4.84 | −123.362 | −119.579 | −3.783 |  |
| O 13 | −4.83 | −123.049 | −119.267 | −3.781 |  |
| O 10 | −4.73 | −123.106 | −119.549 | −3.558 |  |
| O 12 | −4.69 | −122.999 | −119.421 | −3.578 |  |
| O 11 | −4.67 | −122.414 | −119.206 | −3.208 |  |
| Sc 93 | −3.72 | −106.225 | −102.643 | −3.581 |  |
| Sc 94 | −3.71 | −106.832 | −103.255 | −3.578 |  |
| O 15 | −3.71 | −123.109 | −119.383 | −3.725 |  |
| O 16 | −3.56 | −123.088 | −119.278 | −3.810 |  |
| O 17 | −2.87 | −123.360 | −119.170 | −4.190 |  |
| O 18 | −2.79 | −122.948 | −119.057 | −3.890 |  |
| O 19 | −2.43 | −123.277 | −119.168 | −4.109 | yes |
| O 20 | −2.43 | −123.163 | −119.166 | −3.997 | yes |
| O 21 | −2.29 | −122.890 | −118.970 | −3.920 | yes |
| O 22 | −2.23 | −123.918 | −119.849 | −4.069 | yes |
| O 23 | −2.20 | −123.051 | −119.137 | −3.914 | yes |
| O 24 | −2.01 | −123.637 | −119.431 | −4.206 | yes |
| Sc 95 | −1.78 | −107.180 | −102.948 | −4.232 | yes |
| O 25 | −1.75 | −123.347 | −119.035 | −4.312 | yes |
| Sc 96 | −1.73 | −107.372 | −103.011 | −4.362 | yes |
| P 69 | −1.73 | −138.633 | −134.511 | −4.122 | yes |
| P 70 | −1.72 | −139.039 | −134.669 | −4.370 | yes |
| P 71 | −1.62 | −138.576 | −134.378 | −4.198 | yes |
| P 72 | −1.57 | −138.984 | −134.657 | −4.328 | yes |
| O 26 | −1.46 | −123.686 | −119.208 | −4.478 | yes |
| O 27 | −1.33 | −123.486 | −119.129 | −4.358 | yes |
| O 28 | −1.11 | −123.627 | −119.284 | −4.343 | yes |
| O 29 | −0.64 | −123.309 | −118.850 | −4.459 | yes |
| O 30 | −0.53 | −123.977 | −119.254 | −4.722 | yes |
| Ca 85 | −0.41 | −102.423 | −97.590 | −4.833 | yes |
| Ca 86 | −0.23 | −102.501 | −97.750 | −4.751 | yes |
| O 31 | −0.22 | −123.636 | −118.871 | −4.765 | yes |
| O 32 | −0.15 | −123.488 | −118.785 | −4.703 | yes |
| O 33 | 0.15 | −124.299 | −119.278 | −5.021 | yes |
| O 34 | 0.16 | −124.633 | −119.269 | −5.364 | yes |
| Ca 87 | 0.86 | −103.308 | −97.776 | −5.532 | yes |
| Ca 88 | 0.87 | −102.868 | −97.692 | −5.175 | yes |
| O 35 | 1.10 | −125.184 | −119.330 | −5.854 | yes |
| O 36 | 1.31 | −124.487 | −118.999 | −5.487 | yes |
| O 37 | 1.47 | −124.599 | −119.037 | −5.562 | yes |
| O 38 | 1.54 | −124.802 | −119.097 | −5.705 | yes |
| P 73 | 1.55 | −140.139 | −134.588 | −5.551 | yes |
| P 74 | 1.57 | −140.691 | −134.794 | −5.896 | yes |
| O 39 | 1.90 | −124.526 | −118.925 | −5.601 | yes |
| O 40 | 2.01 | −125.295 | −119.175 | −6.119 | yes |
| Ca 89 | 2.18 | −103.195 | −97.505 | −5.691 | yes |
| O 41 | 2.26 | −124.974 | −119.192 | −5.781 | yes |
| O 42 | 2.27 | −125.957 | −119.549 | −6.409 | yes |
| P 75 | 2.28 | −140.932 | −134.690 | −6.242 | yes |
| O 43 | 2.30 | −125.029 | −119.206 | −5.823 | yes |
| O 44 | 2.38 | −125.665 | −119.421 | −6.243 | yes |
| P 76 | 2.38 | −140.191 | −134.454 | −5.737 | yes |
| Ca 90 | 2.42 | −103.987 | −97.875 | −6.112 | yes |
| O 45 | 2.43 | −125.064 | −119.267 | −5.797 | yes |
| O 46 | 2.44 | −125.811 | −119.579 | −6.232 | yes |
| Sc 98 | 3.47 | −109.571 | −103.255 | −6.316 |  |
| Sc 97 | 3.50 | −108.661 | −102.643 | −6.018 |  |
| O 47 | 3.55 | −126.035 | −119.383 | −6.652 |  |
| O 48 | 3.70 | −125.287 | −119.278 | −6.009 |  |
| O 49 | 4.27 | −125.652 | −119.170 | −6.483 |  |
| O 50 | 4.38 | −124.986 | −119.057 | −5.928 |  |
| O 51 | 4.86 | −125.694 | −119.168 | −6.526 |  |
| O 53 | 4.99 | −125.124 | −118.970 | −6.154 |  |
| O 55 | 5.04 | −125.163 | −119.137 | −6.027 |  |
| O 52 | 5.04 | −125.368 | −119.166 | −6.202 |  |
| O 56 | 5.24 | −125.965 | −119.431 | −6.534 |  |
| Sc 100 | 5.36 | −109.069 | −103.011 | −6.058 |  |
| Sc 99 | 5.37 | −109.161 | −102.948 | −6.213 |  |
| O 54 | 5.41 | −126.283 | −119.849 | −6.434 |  |
| P 78 | 5.50 | −140.812 | −134.669 | −6.143 |  |
| P 77 | 5.59 | −140.387 | −134.511 | −5.876 |  |
| O 58 | 5.65 | −125.351 | −119.208 | −6.143 |  |
| P 79 | 5.69 | −140.478 | −134.378 | −6.100 |  |
| O 57 | 5.71 | −125.258 | −119.035 | −6.224 |  |
| P 80 | 5.92 | −141.190 | −134.657 | −6.533 |  |
| O 60 | 6.04 | −125.042 | −119.284 | −5.758 |  |
| O 59 | 6.41 | −125.724 | −119.129 | −6.595 |  |
| O 62 | 6.67 | −124.943 | −119.254 | −5.689 |  |
| O 61 | 6.76 | −124.528 | −118.850 | −5.678 |  |
| Ca 91 | 6.82 | −105.600 | −97.590 | −8.011 |  |
| Ca 92 | 6.89 | −104.568 | −97.750 | −6.818 |  |
| O 63 | 7.12 | −125.428 | −118.871 | −6.557 |  |
| O 64 | 7.14 | −124.702 | −118.785 | −5.917 |  |

The 44 inner atoms' mean shift is −5.056 eV, with a scatter of 0.180 about a slope that, if it went on, would drop 3.08 eV from the middle to a side.

No band edges are taken from this face, since its two sides differ, and its middle holds a field of about 0.4 V/Å, in a slab 14 Å thick. Its own highest filled level lies 6.59 and 3.07 eV under the vacuum below and above.

## The (001) face

The slab has 50 atoms in 1 repeat of the crystal, and as cut is 14.7 Å thick. No thicker one was run in DFT.

This is VASP's electrostatic energy of an electron, averaged over planes, on the slab's own zero. Each pair is a height above the slab's middle in Å and the energy in eV.

```
−14.37 4.495; −13.87 4.495; −13.37 4.496; −12.87 4.496; −12.37 4.496; −11.87 4.496; −11.37 4.496; −10.87 4.496; −10.37 4.494; −9.87 4.491; −9.37 4.479; −8.87 4.436; −8.37 4.247; −7.87 3.330; −7.37 0.130; −6.87 −3.306; −6.37 −6.743; −5.87 −6.356; −5.37 −5.447; −4.87 −3.433; −4.37 −7.007; −3.87 −5.071; −3.37 −3.466; −2.87 −2.536; −2.37 −3.120; −1.87 −2.194; −1.37 −10.043; −0.87 −12.012; −0.37 −2.756; 0.13 −2.708; 0.63 −3.806; 1.13 −5.674; 1.63 −2.801; 2.13 −4.796; 2.63 −6.535; 3.13 −4.771; 3.63 −2.982; 4.13 −5.985; 4.63 −5.007; 5.13 −3.083; 5.63 −6.769; 6.13 −11.783; 6.63 −5.758; 7.13 −0.878; 7.63 3.552; 8.13 5.402; 8.63 5.669; 9.13 5.713; 9.63 5.720; 10.13 5.721; 10.63 5.721; 11.13 5.720; 11.63 5.720; 12.13 5.719; 12.63 5.719; 13.13 5.718; 13.63 5.718; 14.13 5.717
```

The vacuum level, read 1.5 Å from the cell's edge, is 4.496 eV below the slab and 5.718 above it. It changes by 0.001 eV over the next 0.7 Å inward.

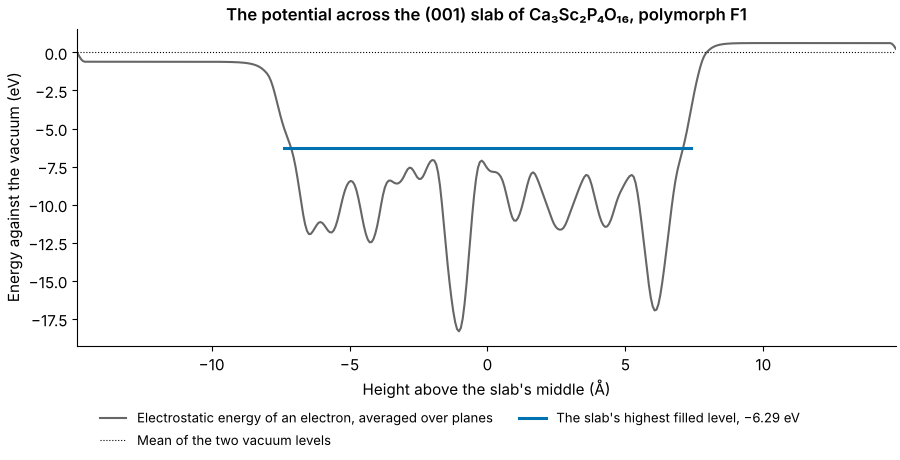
The potential across the (001) slab in r²SCAN+rVV10, with the slab's own highest filled level. The step at the cell's edge is the dipole correction.

VASP printed the potential at each atom's core, and the levels at the k-points of the slab's highest filled one and its lowest empty one:

```
 average (electrostatic) potential at core
       1-122.3097       2-124.1023       3-124.7976       4-124.1109       5-124.2104
       6-124.7930       7-124.6033       8-124.3060       9-124.3468      10-124.0492
      11-124.4329      12-123.7482      13-124.0600      14-124.0877      15-124.1026
      16-123.9474      17-124.2971      18-123.7487      19-124.2327      20-124.0345
      21-123.9754      22-124.3238      23-124.2490      24-124.0038      25-124.2378
      26-123.6893      27-125.6203      28-123.3779      29-123.9741      30-125.0987
      31-125.2888      32-122.6312      33-139.6305      34-140.0470      35-139.3619
      36-139.5586      37-139.3678      38-139.7107      39-138.7596      40-140.4523
      41-103.5871      42-102.4904      43-102.7412      44-102.6103      45-103.0679
      46-102.8693      47-107.0581      48-108.2720      49-107.6115      50-107.6968

 k-point     3 :       0.0000    0.5000    0.0000
  band No.  band energies     occupation 
    166      -1.7975      2.00000
    167      -1.7196      2.00000
    168      -1.1828      2.00000
    169       2.4311      0.00000
    170       3.1001      0.00000
    171       3.2506      0.00000

 k-point     1 :       0.0000    0.0000    0.0000
  band No.  band energies     occupation 
    166      -1.7978      2.00000
    167      -1.7489      2.00000
    168      -1.1864      2.00000
    169       2.3642      0.00000
    170       3.0754      0.00000
    171       3.1521      0.00000
```

The potential at each atom's core, in eV, is compared with that at the same site of the crystal. The atoms marked as inner give the shift between the two zeros, and the others show how far the face's influence reaches.

| Atom | Height (Å) | In the slab | In the crystal | Shift | Inner |
| --- | --- | --- | --- | --- | --- |
| O 1 | −7.34 | −122.310 | −119.579 | −2.731 |  |
| Ca 41 | −6.54 | −103.587 | −97.776 | −5.811 |  |
| O 2 | −6.48 | −124.102 | −119.431 | −4.671 |  |
| Sc 47 | −6.44 | −107.058 | −103.255 | −3.803 |  |
| O 4 | −5.78 | −124.111 | −119.254 | −4.857 |  |
| O 3 | −5.75 | −124.798 | −119.421 | −5.376 |  |
| P 33 | −5.45 | −139.631 | −134.669 | −4.962 |  |
| O 5 | −5.23 | −124.210 | −119.208 | −5.002 |  |
| O 6 | −4.65 | −124.793 | −119.549 | −5.244 |  |
| P 34 | −4.41 | −140.047 | −134.794 | −5.252 |  |
| O 7 | −4.21 | −124.603 | −119.269 | −5.334 |  |
| O 8 | −4.10 | −124.306 | −119.170 | −5.136 |  |
| Sc 48 | −3.71 | −108.272 | −103.011 | −5.261 |  |
| O 9 | −3.24 | −124.347 | −119.097 | −5.250 |  |
| Ca 42 | −2.84 | −102.490 | −97.505 | −4.986 |  |
| O 10 | −2.34 | −124.049 | −119.035 | −5.014 | yes |
| O 11 | −2.33 | −124.433 | −119.278 | −5.155 | yes |
| O 12 | −1.65 | −123.748 | −118.785 | −4.963 | yes |
| O 13 | −1.24 | −124.060 | −118.925 | −5.135 | yes |
| P 35 | −1.20 | −139.362 | −134.378 | −4.984 | yes |
| P 36 | −1.07 | −139.559 | −134.454 | −5.105 | yes |
| Ca 43 | −1.00 | −102.741 | −97.750 | −4.991 | yes |
| O 14 | −0.82 | −124.088 | −118.999 | −5.089 | yes |
| O 15 | −0.76 | −124.103 | −119.137 | −4.966 | yes |
| O 16 | −0.03 | −123.947 | −118.970 | −4.978 | yes |
| O 17 | 0.18 | −124.297 | −119.267 | −5.030 | yes |
| Ca 44 | 0.87 | −102.610 | −97.692 | −4.918 | yes |
| Sc 49 | 0.98 | −107.612 | −102.643 | −4.968 | yes |
| O 18 | 1.12 | −123.749 | −118.850 | −4.899 | yes |
| O 19 | 1.66 | −124.233 | −119.206 | −5.026 | yes |
| O 20 | 2.07 | −124.034 | −119.057 | −4.977 | yes |
| P 37 | 2.30 | −139.368 | −134.511 | −4.857 | yes |
| O 21 | 2.47 | −123.975 | −119.284 | −4.692 | yes |
| O 22 | 2.73 | −124.324 | −119.192 | −5.132 |  |
| P 38 | 2.96 | −139.711 | −134.588 | −5.123 |  |
| O 23 | 3.14 | −124.249 | −119.278 | −4.971 |  |
| O 24 | 3.59 | −124.004 | −119.166 | −4.838 |  |
| O 25 | 4.18 | −124.238 | −119.037 | −5.201 |  |
| Sc 50 | 4.19 | −107.697 | −102.948 | −4.748 |  |
| Ca 45 | 4.41 | −103.068 | −97.875 | −5.193 |  |
| O 26 | 4.84 | −123.689 | −119.129 | −4.561 |  |
| O 27 | 5.20 | −125.620 | −119.383 | −6.237 |  |
| O 28 | 5.76 | −123.378 | −118.871 | −4.507 |  |
| O 29 | 5.86 | −123.974 | −119.849 | −4.125 |  |
| P 39 | 5.96 | −138.760 | −134.657 | −4.103 |  |
| P 40 | 6.21 | −140.452 | −134.690 | −5.762 |  |
| O 30 | 6.32 | −125.099 | −119.175 | −5.923 |  |
| Ca 46 | 6.42 | −102.869 | −97.590 | −5.280 |  |
| O 31 | 6.94 | −125.289 | −119.330 | −5.958 |  |
| O 32 | 7.29 | −122.631 | −119.168 | −3.463 |  |

The 18 inner atoms' mean shift is −4.986 eV, with a scatter of 0.076 about a slope that, if it went on, would drop 0.35 eV from the middle to a side.

No band edges are taken from this face, since its two sides differ, and its middle holds a field of about 0.05 V/Å, in a slab 15 Å thick. Its own highest filled level lies 5.68 and 6.90 eV under the vacuum below and above.

## Limits

The faces are clean and in vacuum. Water, adsorbates or another termination add dipoles, which would move these levels. Spin–orbit coupling is left out, and would move an edge that lies on a heavy element. (0 1 −1) gives no band edges, since its two sides differ, and its middle holds a field of about 0.4 V/Å, in a slab 14 Å thick. (001) gives no band edges, since its two sides differ, and its middle holds a field of about 0.05 V/Å, in a slab 15 Å thick.
